# Infrared spectrum and reflectivity: Eu3Nb4CrO16, polymorph S1

The nominal charges in Eu3Nb4CrO16 are Eu +3, Nb +5, Cr +3 and O -2.

## The lines

A vibration absorbs infrared light if it moves charge. Its dipole p is the sum over the atoms of the Born charge times the mass-weighted eigenvector over the root of the mass. The modes are from r²SCAN+rVV10 with a Hubbard U of 3.61 eV on Cr and 3.21 eV on Eu and the Born charges from HSE06, both in our DFT code. A line's strength, averaged over directions, is 974.88 |p|² in km/mol of cells, with p in e/√amu. For the strongest, at 647 cm⁻¹ (Bu), that is 974.88 × 7.13788 = 6958.6 km/mol, or 3479.3 for each of the cell's 2 formula units.

The log of the vibrations tells of the spins and the U.

| cm⁻¹ | µm | Symmetry | Strength (km/mol per formula unit) | Share of all (%) | Share along x, y, z (%) | Kinetic energy and motion |
| --- | --- | --- | --- | --- | --- | --- |
| 54.2 | 184.5 | Bu (⊥ b) | 0.144 | 0.0 | 17 0 83 | Eu 41%, Nb 28%, O 25% |
| 54.3 | 184.0 | Au (∥ b) | 0.279 | 0.0 | 0 100 0 | Eu 40%, Nb 29%, O 23% |
| 94.3 | 106.0 | Bu (⊥ b) | 0.286 | 0.0 | 83 0 17 | Eu 39%, O 26%, Nb 23% |
| 95.5 | 104.7 | Au (∥ b) | 7.40 | 0.0 | 0 100 0 | Eu 47%, O 22%, Nb 19% |
| 115.0 | 86.9 | Bu (⊥ b) | 22.2 | 0.1 | 88 0 12 | Nb 34%, Eu 33%, O 24% |
| 122.7 | 81.5 | Au (∥ b) | 0.104 | 0.0 | 0 100 0 | Eu 86% |
| 135.7 | 73.7 | Bu (⊥ b) | 19.4 | 0.1 | 1 0 99 | Eu 57%, Nb 27% |
| 145.3 | 68.8 | Au (∥ b) | 2.99 | 0.0 | 0 100 0 | Nb 54%, Eu 34% |
| 148.0 | 67.6 | Au (∥ b) | 44.5 | 0.2 | 0 100 0 | Eu 70%, O 16% |
| 161.8 | 61.8 | Au (∥ b) | 126 | 0.4 | 0 100 0 | Nb 57%, Eu 33% |
| 165.2 | 60.5 | Bu (⊥ b) | 165 | 0.6 | 2 0 98 | Eu 44%, O 38%, Nb 18% |
| 174.0 | 57.5 | Au (∥ b) | 2.96 | 0.0 | 0 100 0 | Nb 68%, Eu 16%, O 16% |
| 181.1 | 55.2 | Bu (⊥ b) | 492 | 1.7 | 94 0 6 | Eu 53%, O 36% |
| 188.2 | 53.1 | Bu (⊥ b) | 13.2 | 0.0 | 46 0 54 | O 42%, Eu 26%, Nb 26% |
| 190.2 | 52.6 | Bu (⊥ b) | 428 | 1.5 | 85 0 15 | O 36%, Eu 35%, Nb 28% |
| 195.0 | 51.3 | Bu (⊥ b) | 109 | 0.4 | 65 0 35 | O 60%, Nb 29% |
| 203.2 | 49.2 | Au (∥ b) | 7.16 | 0.0 | 0 100 0 | O 58%, Nb 35% |
| 209.0 | 47.8 | Bu (⊥ b) | 327 | 1.1 | 94 0 6 | O 53%, Nb 27%, Eu 19% |
| 209.7 | 47.7 | Au (∥ b) | 0.625 | 0.0 | 0 100 0 | O 58%, Nb 29% |
| 211.9 | 47.2 | Bu (⊥ b) | 447 | 1.5 | 92 0 8 | O 55%, Nb 18%, Eu 18% |
| 249.9 | 40.0 | Bu (⊥ b) | 36.5 | 0.1 | 43 0 57 | O 67%, Nb 27% |
| 252.0 | 39.7 | Au (∥ b) | 500 | 1.7 | 0 100 0 | O 92% |
| 254.8 | 39.2 | Bu (⊥ b) | 35.7 | 0.1 | 30 0 70 | O 79%, Nb 16% |
| 265.6 | 37.6 | Bu (⊥ b) | 34.7 | 0.1 | 18 0 82 | O 52%, Cr 25%, Nb 23% |
| 272.1 | 36.7 | Au (∥ b) | 227 | 0.8 | 0 100 0 | O 61%, Nb 33% |
| 273.9 | 36.5 | Bu (⊥ b) | 701 | 2.4 | 16 0 84 | O 72%, Nb 16% |
| 278.4 | 35.9 | Au (∥ b) | 112 | 0.4 | 0 100 0 | O 84% |
| 282.1 | 35.4 | Bu (⊥ b) | 62.0 | 0.2 | 99 0 1 | O 67%, Nb 19% |
| 285.8 | 35.0 | Bu (⊥ b) | 7.04 | 0.0 | 2 0 98 | O 70%, Nb 28% |
| 291.0 | 34.4 | Bu (⊥ b) | 994 | 3.4 | 1 0 99 | O 72%, Nb 20% |
| 293.8 | 34.0 | Au (∥ b) | 156 | 0.5 | 0 100 0 | Nb 54%, O 38% |
| 307.9 | 32.5 | Bu (⊥ b) | 1561 | 5.4 | 64 0 36 | O 83% |
| 308.8 | 32.4 | Au (∥ b) | 3.85 | 0.0 | 0 100 0 | Nb 55%, O 38% |
| 315.7 | 31.7 | Au (∥ b) | 71.1 | 0.2 | 0 100 0 | O 96% |
| 346.6 | 28.9 | Bu (⊥ b) | 777 | 2.7 | 0 0 100 | O 79% |
| 352.2 | 28.4 | Au (∥ b) | 9.15 | 0.0 | 0 100 0 | O 91% |
| 362.7 | 27.6 | Au (∥ b) | 17.4 | 0.1 | 0 100 0 | O 73%, Cr 17% |
| 373.1 | 26.8 | Au (∥ b) | 589 | 2.0 | 0 100 0 | O 93% |
| 396.3 | 25.2 | Au (∥ b) | 743 | 2.6 | 0 100 0 | O 86% |
| 396.7 | 25.2 | Bu (⊥ b) | 18.9 | 0.1 | 11 0 89 | O 95% |
| 408.8 | 24.5 | Au (∥ b) | 2132 | 7.3 | 0 100 0 | O 85% |
| 411.0 | 24.3 | Bu (⊥ b) | 313 | 1.1 | 11 0 89 | O 76%, Cr 23% |
| 414.0 | 24.2 | Bu (⊥ b) | 1732 | 5.9 | 4 0 96 | O 84% |
| 420.8 | 23.8 | Bu (⊥ b) | 65.0 | 0.2 | 0 0 100 | O 62%, Cr 30% |
| 429.3 | 23.3 | Au (∥ b) | 220 | 0.8 | 0 100 0 | O 91% |
| 456.2 | 21.9 | Bu (⊥ b) | 1118 | 3.8 | 49 0 51 | O 91% |
| 466.0 | 21.5 | Au (∥ b) | 103 | 0.4 | 0 100 0 | O 95% |
| 479.0 | 20.9 | Bu (⊥ b) | 2.48 | 0.0 | 74 0 26 | O 99% |
| 490.6 | 20.4 | Au (∥ b) | 196 | 0.7 | 0 100 0 | O 97%; stretches Nb–O |
| 497.5 | 20.1 | Au (∥ b) | 6.64 | 0.0 | 0 100 0 | O 97% |
| 500.3 | 20.0 | Bu (⊥ b) | 725 | 2.5 | 35 0 65 | O 92%; stretches Nb–O |
| 514.6 | 19.4 | Bu (⊥ b) | 2859 | 9.8 | 50 0 50 | O 89%; stretches Nb–O |
| 521.0 | 19.2 | Au (∥ b) | 30.9 | 0.1 | 0 100 0 | O 95% |
| 532.7 | 18.8 | Au (∥ b) | 473 | 1.6 | 0 100 0 | O 93% |
| 559.9 | 17.9 | Bu (⊥ b) | 418 | 1.4 | 68 0 32 | O 89%; stretches Nb–O |
| 590.5 | 16.9 | Au (∥ b) | 871 | 3.0 | 0 100 0 | O 96%; stretches Nb–O |
| 596.0 | 16.8 | Au (∥ b) | 1366 | 4.7 | 0 100 0 | O 93%; stretches Nb–O |
| 612.4 | 16.3 | Bu (⊥ b) | 2118 | 7.3 | 50 0 50 | O 89%; stretches Nb–O |
| 615.3 | 16.3 | Au (∥ b) | 6.00 | 0.0 | 0 100 0 | O 94%; stretches Nb–O |
| 630.4 | 15.9 | Bu (⊥ b) | 1176 | 4.0 | 74 0 26 | O 89%; stretches Nb–O |
| 641.6 | 15.6 | Au (∥ b) | 15.9 | 0.1 | 0 100 0 | O 89%; stretches Nb–O |
| 647.0 | 15.5 | Bu (⊥ b) | 3479 | 11.9 | 93 0 7 | O 86%; stretches Nb–O |
| 649.5 | 15.4 | Au (∥ b) | 0.129 | 0.0 | 0 100 0 | O 88%; stretches Nb–O |
| 664.2 | 15.1 | Au (∥ b) | 35.2 | 0.1 | 0 100 0 | O 96%; stretches Nb–O |
| 769.1 | 13.0 | Au (∥ b) | 696 | 2.4 | 0 100 0 | O 99%; stretches Nb–O |
| 782.3 | 12.8 | Au (∥ b) | 63.1 | 0.2 | 0 100 0 | O 99%; stretches Nb–O |
| 786.7 | 12.7 | Bu (⊥ b) | 0.414 | 0.0 | 100 0 0 | O 94%; stretches Nb–O |
| 798.3 | 12.5 | Bu (⊥ b) | 35.4 | 0.1 | 95 0 5 | O 90%; stretches Nb–O |
| 835.7 | 12.0 | Bu (⊥ b) | 0.393 | 0.0 | 11 0 89 | O 82%, Nb 18%; stretches Nb–O |

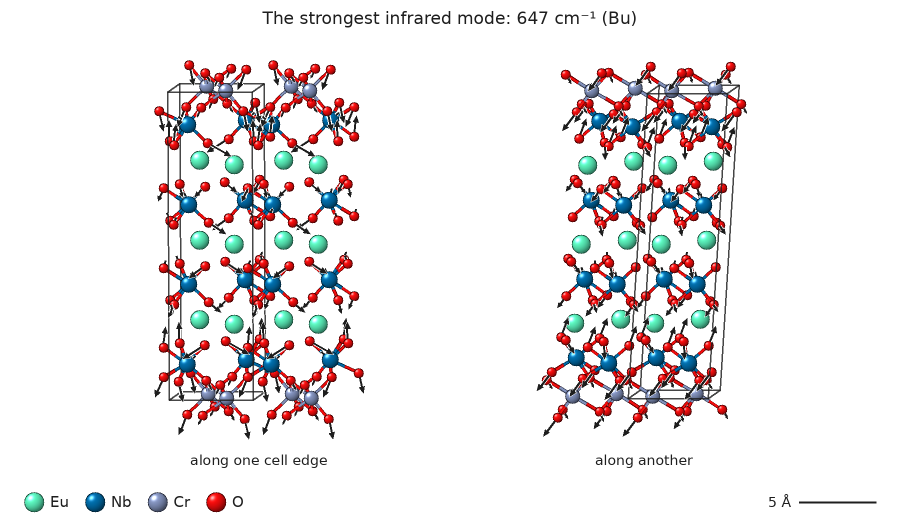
The strongest infrared mode of polymorph S1 of Eu3Nb4CrO16, at 647 cm⁻¹ (Bu). Its kinetic energy and motion: O 86%; stretches Nb–O. The arrows give the atoms' displacements, much enlarged and seen along two edges of the cell. Those under 15% of the largest are left out.

## The spectrum

A line's oscillator tensor is S(αβ) = 4π(e²/4πε₀) p(α) p(β)/V, with e²/4πε₀ = 14.400 eV Å and V = 580.41 Å³, times 521.47² to put it in cm⁻². With ε∞, from the permittivity's run, in the last row:

| cm⁻¹ | S xx | yy | zz | yz | xz | xy |
| --- | --- | --- | --- | --- | --- | --- |
| 54.2 | 4 | 0 | 21 | 0 | 9 | 0 |
| 54.3 | 0 | 49 | 0 | 0 | 0 | 0 |
| 94.3 | 41 | 0 | 8 | 0 | 19 | 0 |
| 95.5 | 0 | 1287 | 0 | 0 | 0 | 0 |
| 115.0 | 3397 | 0 | 460 | 0 | 1250 | 0 |
| 122.7 | 0 | 18 | 0 | 0 | 0 | 0 |
| 135.7 | 45 | 0 | 3333 | 0 | -388 | 0 |
| 145.3 | 0 | 520 | 0 | 0 | 0 | 0 |
| 148.0 | 0 | 7736 | 0 | 0 | 0 | 0 |
| 161.8 | 0 | 21846 | 0 | 0 | 0 | 0 |
| 165.2 | 491 | 0 | 28175 | 0 | -3720 | 0 |
| 174.0 | 0 | 515 | 0 | 0 | 0 | 0 |
| 181.1 | 80086 | 0 | 5436 | 0 | 20866 | 0 |
| 188.2 | 1059 | 0 | 1242 | 0 | -1147 | 0 |
| 190.2 | 63377 | 0 | 11049 | 0 | 26462 | 0 |
| 195.0 | 12358 | 0 | 6623 | 0 | -9047 | 0 |
| 203.2 | 0 | 1245 | 0 | 0 | 0 | 0 |
| 209.0 | 53332 | 0 | 3624 | 0 | -13902 | 0 |
| 209.7 | 0 | 109 | 0 | 0 | 0 | 0 |
| 211.9 | 71647 | 0 | 6068 | 0 | 20851 | 0 |
| 249.9 | 2741 | 0 | 3615 | 0 | -3148 | 0 |
| 252.0 | 0 | 86937 | 0 | 0 | 0 | 0 |
| 254.8 | 1871 | 0 | 4342 | 0 | -2850 | 0 |
| 265.6 | 1084 | 0 | 4953 | 0 | -2318 | 0 |
| 272.1 | 0 | 39481 | 0 | 0 | 0 | 0 |
| 273.9 | 19566 | 0 | 102302 | 0 | 44740 | 0 |
| 278.4 | 0 | 19566 | 0 | 0 | 0 | 0 |
| 282.1 | 10689 | 0 | 102 | 0 | 1046 | 0 |
| 285.8 | 29 | 0 | 1196 | 0 | -185 | 0 |
| 291.0 | 2501 | 0 | 170461 | 0 | 20647 | 0 |
| 293.8 | 0 | 27197 | 0 | 0 | 0 | 0 |
| 307.9 | 173140 | 0 | 98321 | 0 | 130473 | 0 |
| 308.8 | 0 | 670 | 0 | 0 | 0 | 0 |
| 315.7 | 0 | 12370 | 0 | 0 | 0 | 0 |
| 346.6 | 57 | 0 | 135165 | 0 | 2786 | 0 |
| 352.2 | 0 | 1591 | 0 | 0 | 0 | 0 |
| 362.7 | 0 | 3027 | 0 | 0 | 0 | 0 |
| 373.1 | 0 | 102529 | 0 | 0 | 0 | 0 |
| 396.3 | 0 | 129237 | 0 | 0 | 0 | 0 |
| 396.7 | 361 | 0 | 2933 | 0 | 1030 | 0 |
| 408.8 | 0 | 370772 | 0 | 0 | 0 | 0 |
| 411.0 | 5987 | 0 | 48430 | 0 | -17028 | 0 |
| 414.0 | 11646 | 0 | 289547 | 0 | -58070 | 0 |
| 420.8 | 28 | 0 | 11281 | 0 | 559 | 0 |
| 429.3 | 0 | 38309 | 0 | 0 | 0 | 0 |
| 456.2 | 94708 | 0 | 99752 | 0 | -97197 | 0 |
| 466.0 | 0 | 17843 | 0 | 0 | 0 | 0 |
| 479.0 | 319 | 0 | 113 | 0 | -190 | 0 |
| 490.6 | 0 | 34132 | 0 | 0 | 0 | 0 |
| 497.5 | 0 | 1154 | 0 | 0 | 0 | 0 |
| 500.3 | 44243 | 0 | 81883 | 0 | -60189 | 0 |
| 514.6 | 249567 | 0 | 247700 | 0 | -248632 | 0 |
| 521.0 | 0 | 5380 | 0 | 0 | 0 | 0 |
| 532.7 | 0 | 82260 | 0 | 0 | 0 | 0 |
| 559.9 | 49113 | 0 | 23548 | 0 | -34008 | 0 |
| 590.5 | 0 | 151412 | 0 | 0 | 0 | 0 |
| 596.0 | 0 | 237608 | 0 | 0 | 0 | 0 |
| 612.4 | 184526 | 0 | 183913 | 0 | 184219 | 0 |
| 615.3 | 0 | 1044 | 0 | 0 | 0 | 0 |
| 630.4 | 150896 | 0 | 53703 | 0 | 90020 | 0 |
| 641.6 | 0 | 2773 | 0 | 0 | 0 | 0 |
| 647.0 | 560318 | 0 | 44824 | 0 | 158479 | 0 |
| 649.5 | 0 | 22 | 0 | 0 | 0 | 0 |
| 664.2 | 0 | 6124 | 0 | 0 | 0 | 0 |
| 769.1 | 0 | 120973 | 0 | 0 | 0 | 0 |
| 782.3 | 0 | 10967 | 0 | 0 | 0 | 0 |
| 786.7 | 72 | 0 | 0 | 0 | -1 | 0 |
| 798.3 | 5884 | 0 | 278 | 0 | -1278 | 0 |
| 835.7 | 7 | 0 | 61 | 0 | -21 | 0 |
| ε∞ | 4.812 | 4.519 | 4.689 | 0.000 | 0.132 | 0.000 |

Each line is a damped oscillator, which adds S/(ω₀² − ω² − iγω) to ε∞. A harmonic calculation gives no γ, so for drawing and tabulating the curves it is set to 3 cm⁻¹ plus 2% of ω₀, which is a setting and not a result. The peaks' heights rest on that, and their areas don't. With the complex index N = √ε, the reflectivity at normal incidence is |(N − 1)/(N + 1)|² and the absorption coefficient is 4πω Im N, with ω in cm⁻¹. Where a line is strong enough for its longitudinal frequency to lie well above it compared with the damping, the real part of the permittivity along its polarisation is negative over much of the range between the two, so light of that polarisation is strongly reflected there (a reststrahlen band), with a peak reflectivity that depends on the assumed damping. The permittivity has off-diagonal entries, which mix the polarisations, so these curves from its diagonal are approximate.

| cm⁻¹ | ε xx (real, imaginary) | ε yy (real, imaginary) | ε zz (real, imaginary) | Reflectivity along x, y, z (%) | Mean absorption (cm⁻¹) |
| --- | --- | --- | --- | --- | --- |
| 10 | 18.88, 0.02 | 14.46, 0.01 | 17.22, 0.01 | 39.2 34.1 37.4 | 0.218 |
| 20 | 18.96, 0.04 | 14.51, 0.02 | 17.27, 0.03 | 39.2 34.1 37.5 | 0.884 |
| 30 | 19.09, 0.06 | 14.58, 0.03 | 17.35, 0.04 | 39.4 34.2 37.6 | 2.04 |
| 40 | 19.29, 0.08 | 14.70, 0.05 | 17.48, 0.06 | 39.6 34.4 37.7 | 3.83 |
| 50 | 19.55, 0.11 | 14.89, 0.10 | 17.66, 0.09 | 39.8 34.6 37.9 | 7.66 |
| 60 | 19.88, 0.14 | 14.93, 0.11 | 17.80, 0.10 | 40.1 34.7 38.0 | 10.4 |
| 70 | 20.32, 0.18 | 15.23, 0.11 | 18.08, 0.12 | 40.6 35.1 38.3 | 14.0 |
| 80 | 20.89, 0.23 | 15.65, 0.17 | 18.41, 0.14 | 41.1 35.6 38.7 | 21.4 |
| 90 | 21.67, 0.33 | 16.56, 0.60 | 18.84, 0.19 | 41.8 36.7 39.1 | 49.0 |
| 100 | 22.71, 0.49 | 14.79, 0.79 | 19.39, 0.25 | 42.7 34.5 39.7 | 75.9 |
| 110 | 25.03, 1.62 | 16.02, 0.31 | 20.26, 0.46 | 44.5 36.0 40.5 | 116 |
| 120 | 21.65, 1.72 | 16.98, 0.38 | 20.65, 0.62 | 41.8 37.2 40.9 | 150 |
| 130 | 24.65, 0.86 | 18.32, 0.61 | 22.80, 1.32 | 44.2 38.6 42.8 | 162 |
| 140 | 27.27, 1.06 | 21.21, 1.83 | 20.68, 2.04 | 46.1 41.5 41.0 | 307 |
| 150 | 30.93, 1.58 | 16.39, 7.70 | 24.71, 1.67 | 48.4 39.4 44.3 | 777 |
| 160 | 37.01, 2.98 | 22.93, 17.28 | 32.85, 8.04 | 51.6 49.0 50.2 | 1770 |
| 170 | 49.34, 7.97 | 8.11, 3.30 | 10.48, 9.08 | 56.7 25.4 36.1 | 1734 |
| 180 | 60.29, 67.61 | 12.25, 1.11 | 20.04, 6.98 | 68.1 31.0 42.0 | 3634 |
| 190 | 14.26, 63.08 | 14.61, 0.75 | 19.01, 12.45 | 67.9 34.3 44.4 | 5159 |
| 200 | 9.65, 19.30 | 16.54, 1.15 | 14.91, 4.10 | 48.1 36.7 35.7 | 2604 |
| 210 | 7.93, 73.07 | 17.47, 1.04 | 18.57, 6.73 | 70.8 37.7 40.7 | 5822 |
| 220 | -23.86, 12.75 | 19.81, 1.14 | 18.40, 2.07 | 83.5 40.1 38.9 | 4989 |
| 230 | -7.22, 4.01 | 23.21, 1.92 | 22.40, 1.62 | 73.1 43.2 42.5 | 3037 |
| 240 | 0.70, 2.51 | 29.91, 5.04 | 26.62, 2.22 | 16.7 48.1 45.7 | 1659 |
| 250 | 5.51, 3.61 | 36.15, 35.48 | 31.50, 5.55 | 21.3 59.4 49.1 | 4103 |
| 260 | 8.94, 2.92 | 5.40, 11.45 | 37.71, 7.62 | 26.4 38.9 52.4 | 3273 |
| 270 | 14.62, 6.93 | 17.74, 18.21 | 51.76, 28.97 | 37.3 48.0 60.4 | 5413 |
| 280 | 11.06, 8.61 | 2.60, 13.23 | 22.04, 25.41 | 35.9 43.7 53.3 | 6987 |
| 290 | 15.39, 6.70 | 10.63, 8.98 | 26.33, 69.34 | 37.8 36.1 68.3 | 8512 |
| 300 | 29.28, 16.49 | 5.18, 5.42 | -1.48, 23.54 | 51.0 25.6 57.4 | 7649 |
| 310 | -19.04, 51.24 | 11.00, 3.87 | -14.59, 33.84 | 73.7 30.6 70.0 | 15214 |
| 320 | -14.82, 8.15 | 10.13, 3.75 | -4.42, 7.99 | 79.5 29.2 53.5 | 9604 |
| 330 | -5.75, 2.93 | 13.96, 1.94 | 7.90, 6.26 | 72.6 33.7 29.8 | 5218 |
| 340 | -1.32, 1.61 | 17.66, 2.10 | 21.00, 16.31 | 42.8 38.1 47.8 | 4593 |
| 350 | 1.41, 1.10 | 22.06, 3.32 | -12.59, 28.24 | 4.9 42.4 68.1 | 7995 |
| 360 | 3.39, 0.86 | 28.36, 6.45 | -3.74, 6.40 | 9.6 47.5 51.3 | 4818 |
| 370 | 5.01, 0.76 | 34.72, 22.97 | 4.43, 3.66 | 14.9 55.1 19.8 | 4400 |
| 380 | 6.46, 0.76 | 18.20, 16.00 | 10.79, 3.60 | 19.1 46.5 30.0 | 3863 |
| 390 | 7.92, 0.88 | 37.00, 22.28 | 18.12, 5.44 | 22.8 55.4 39.7 | 4163 |
| 400 | 9.54, 1.35 | 26.26, 45.44 | 29.01, 12.52 | 26.4 62.0 49.5 | 8338 |
| 410 | 10.80, 3.71 | -22.15, 82.66 | 36.50, 53.20 | 30.1 77.0 64.3 | 19988 |
| 420 | 9.03, 2.51 | -30.54, 20.31 | -28.86, 35.41 | 26.2 83.0 77.9 | 21668 |
| 430 | 11.60, 1.81 | -19.83, 14.15 | -14.58, 9.93 | 30.2 78.8 76.6 | 16173 |
| 440 | 14.81, 2.91 | -14.09, 5.33 | -3.50, 6.31 | 35.1 84.0 50.2 | 11997 |
| 450 | 19.06, 9.26 | -7.79, 3.23 | 4.95, 11.49 | 42.4 78.5 39.1 | 10979 |
| 460 | 4.25, 13.32 | -3.30, 3.65 | -8.25, 15.12 | 42.5 53.4 62.3 | 15034 |
| 470 | 7.52, 4.23 | -3.11, 4.08 | -3.16, 5.26 | 25.8 50.6 49.1 | 9705 |
| 480 | 12.29, 3.40 | 0.23, 3.21 | 3.21, 4.37 | 32.0 23.2 21.4 | 5536 |
| 490 | 17.52, 5.40 | 0.65, 6.84 | 10.09, 7.32 | 39.1 34.0 33.4 | 7167 |
| 500 | 20.54, 13.86 | -0.35, 3.30 | 11.12, 19.73 | 46.1 27.9 48.4 | 10913 |
| 510 | 21.59, 27.58 | 2.90, 2.55 | 9.53, 29.19 | 54.4 13.9 55.9 | 13972 |
| 520 | -11.08, 23.40 | 6.09, 4.42 | -21.84, 23.70 | 66.3 24.0 75.9 | 22533 |
| 530 | -4.61, 7.03 | 6.27, 11.21 | -15.00, 6.99 | 54.7 38.3 81.8 | 18510 |
| 540 | 1.62, 3.98 | -1.38, 6.52 | -8.88, 3.57 | 21.2 40.4 80.0 | 14021 |
| 550 | 6.25, 4.37 | 2.39, 3.12 | -4.79, 3.09 | 24.2 16.2 66.5 | 9212 |
| 560 | 6.08, 8.17 | 6.13, 3.03 | -3.61, 4.61 | 32.4 21.2 52.8 | 9858 |
| 570 | 6.01, 4.14 | 10.61, 4.67 | -2.69, 2.55 | 23.3 30.8 53.5 | 7858 |
| 580 | 10.00, 3.33 | 17.21, 11.04 | 0.07, 2.18 | 28.6 42.4 20.0 | 6852 |
| 590 | 14.49, 4.37 | 13.53, 33.93 | 3.13, 2.99 | 35.4 57.9 16.0 | 11698 |
| 600 | 20.50, 8.44 | -19.60, 27.51 | 7.23, 6.42 | 43.0 73.4 29.4 | 18054 |
| 610 | 21.47, 22.86 | -16.37, 8.41 | 5.30, 19.33 | 51.8 81.2 49.4 | 23273 |
| 620 | 12.42, 20.06 | -10.88, 3.73 | -8.36, 12.45 | 48.7 83.6 62.9 | 23703 |
| 630 | 14.93, 28.52 | -7.55, 2.16 | -7.09, 9.61 | 54.7 83.9 61.2 | 23215 |
| 640 | 15.25, 38.60 | -5.47, 1.64 | -6.94, 6.26 | 59.9 81.2 65.0 | 23701 |
| 650 | -26.15, 50.32 | -4.10, 1.22 | -8.17, 5.51 | 76.1 79.7 71.0 | 31267 |
| 660 | -29.53, 16.35 | -2.95, 1.23 | -7.01, 2.21 | 84.6 71.4 82.0 | 27810 |
| 670 | -20.54, 6.83 | -2.52, 0.99 | -5.30, 1.17 | 87.7 71.6 85.4 | 23929 |
| 680 | -15.02, 3.72 | -1.71, 0.65 | -4.11, 0.77 | 89.1 70.7 86.4 | 20714 |
| 690 | -11.53, 2.35 | -0.97, 0.53 | -3.24, 0.56 | 89.8 60.4 86.5 | 18032 |
| 700 | -9.13, 1.63 | -0.31, 0.49 | -2.57, 0.44 | 90.0 37.0 86.0 | 15570 |
| 710 | -7.37, 1.21 | 0.30, 0.49 | -2.02, 0.35 | 90.1 8.6 84.9 | 13440 |
| 720 | -6.03, 0.93 | 0.93, 0.54 | -1.56, 0.30 | 89.9 1.8 83.3 | 12023 |
| 730 | -4.96, 0.75 | 1.63, 0.68 | -1.17, 0.25 | 89.5 3.0 80.8 | 10943 |
| 740 | -4.09, 0.62 | 2.49, 0.99 | -0.82, 0.22 | 88.8 6.7 77.1 | 10076 |
| 750 | -3.35, 0.52 | 3.67, 1.83 | -0.52, 0.19 | 87.9 12.8 71.1 | 9531 |
| 760 | -2.72, 0.45 | 4.90, 4.58 | -0.25, 0.17 | 86.4 23.1 60.0 | 9978 |
| 770 | -2.17, 0.41 | 0.07, 8.88 | -0.01, 0.16 | 84.1 40.0 36.1 | 12461 |
| 780 | -1.67, 0.41 | -3.30, 4.38 | 0.21, 0.14 | 79.3 51.3 12.9 | 11581 |
| 790 | -1.24, 0.51 | -2.61, 1.94 | 0.42, 0.14 | 67.8 57.9 4.8 | 9766 |
| 800 | -1.14, 0.63 | -1.58, 0.96 | 0.59, 0.13 | 60.4 59.1 1.9 | 8381 |
| 810 | -0.94, 0.38 | -0.85, 0.58 | 0.75, 0.11 | 68.1 54.4 0.6 | 6860 |
| 820 | -0.61, 0.26 | -0.33, 0.40 | 0.91, 0.10 | 66.7 42.3 0.1 | 5143 |
| 830 | -0.31, 0.22 | 0.07, 0.30 | 1.06, 0.09 | 57.9 20.5 0.1 | 3396 |
| 840 | -0.05, 0.19 | 0.38, 0.23 | 1.19, 0.09 | 38.3 6.0 0.2 | 2009 |
| 850 | 0.18, 0.16 | 0.63, 0.19 | 1.32, 0.08 | 14.8 1.6 0.5 | 1181 |
| 860 | 0.39, 0.15 | 0.85, 0.16 | 1.43, 0.07 | 5.4 0.3 0.8 | 843 |
| 870 | 0.58, 0.13 | 1.04, 0.14 | 1.55, 0.07 | 2.0 0.1 1.2 | 667 |
| 880 | 0.76, 0.12 | 1.21, 0.12 | 1.65, 0.06 | 0.6 0.3 1.6 | 556 |
| 890 | 0.92, 0.11 | 1.35, 0.11 | 1.75, 0.06 | 0.1 0.6 1.9 | 478 |
| 900 | 1.07, 0.11 | 1.49, 0.10 | 1.84, 0.06 | 0.1 1.0 2.3 | 419 |
| 910 | 1.21, 0.10 | 1.61, 0.09 | 1.93, 0.05 | 0.3 1.4 2.7 | 374 |
| 920 | 1.34, 0.09 | 1.72, 0.08 | 2.02, 0.05 | 0.6 1.8 3.0 | 337 |
| 930 | 1.47, 0.09 | 1.83, 0.07 | 2.10, 0.05 | 0.9 2.2 3.3 | 307 |
| 940 | 1.58, 0.08 | 1.92, 0.07 | 2.17, 0.05 | 1.3 2.6 3.7 | 281 |
| 950 | 1.69, 0.07 | 2.01, 0.06 | 2.24, 0.04 | 1.7 3.0 4.0 | 260 |
| 960 | 1.79, 0.07 | 2.09, 0.06 | 2.31, 0.04 | 2.1 3.3 4.3 | 241 |
| 970 | 1.89, 0.07 | 2.17, 0.05 | 2.38, 0.04 | 2.5 3.7 4.5 | 224 |
| 980 | 1.98, 0.06 | 2.25, 0.05 | 2.44, 0.04 | 2.9 4.0 4.8 | 210 |

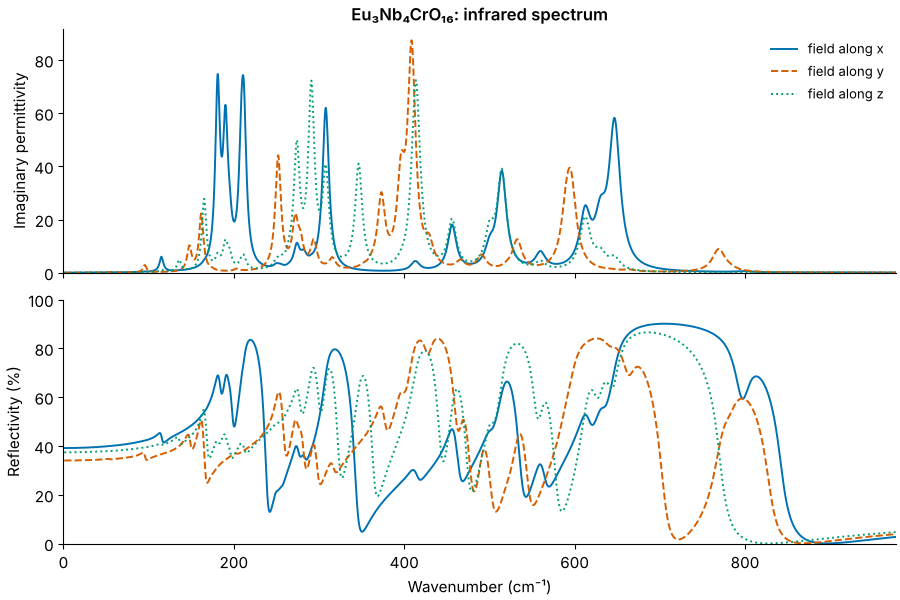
The imaginary permittivity (top) and the reflectivity at normal incidence (bottom) of polymorph S1 of Eu3Nb4CrO16, for light polarised along each Cartesian axis. Each line has an assumed width of 3 cm⁻¹ plus 2% of its frequency.

Without damping, the widest bands of negative permittivity are 647–795 cm⁻¹ along x; 783–829 cm⁻¹ along y; 647–770 cm⁻¹ along z. The widest bands were found on a grid that stops at some weak modes' narrow breaks and steps over others; with no break under 0.5 cm⁻¹ ending one, the widest is 596–663 cm⁻¹ along y; only bands with an end that moves by over 3% are named, and only for this ordering.

## Error bars

The whole strength is 29129 ± 1 km/mol per formula unit. Worked out again, it changes by 0.4 with the field's response from the other k-mesh.

The error bars are numerical, and rounded up. They leave out the functional's own error, which is usually the larger, and all effects of temperature.

## Limits

Widths are assumed. Overtones, combinations, free carriers and the shifts that a powder's grains cause are left out.
